# The statistical mechanics of Zn3Ag2As2O9

The nominal charges in Zn3Ag2As2O9 are Zn +2, Ag +1, As +5 and O -2. This works out the orderings within each of its polymorphs, which polymorph is lowest at each temperature, and whether it would split into other compounds. These energies come from a learned interatomic potential, not from DFT, and are for static structures at zero pressure. Heights are in meV per atom above the lowest state that the search found. A structure is given by its space group, its conventional cell in Å and degrees, and one atom of each site, with its Wyckoff position and fractional coordinates. Wave vectors and meshes refer to the primitive cell that was calculated, which isn't always the one printed. An atom's neighbours are those within 1.2 times the distance of its nearest, with each distance scaled by the two atoms' covalent radii, and any within the sum of those radii.

## Exchanges

The energy in eV to exchange two atoms and relax, from the cheapest to the dearest exchange tried:
In S1, in a cell of 32 atoms: Zn with As, 2.97 to 5.67; Zn with Ag, 0.85 to 1.71; As with Ag, 4.31 to 6.00.
In S2, in a cell of 48 atoms: Zn with As, 3.08 to 6.41; Zn with Ag, 0.59 to 1.80; As with Ag, 4.70 to 7.11.
In S5, in a cell of 64 atoms: Zn with As, 2.83 to 7.21; Zn with Ag, 0.35 to 1.43; As with Ag, 5.52 to 9.14.
In S11, in a cell of 48 atoms: Zn with As, 2.13 to 6.34; Zn with Ag, 0.29 to 1.02; As with Ag, 5.12 to 6.64.

## Framework F1

Framework F1 was taken from state S2. In its cell of 48 atoms, Zn and Ag share sites, which gives 5005 arrangements. With the shared sites taken as alike it has space group P1, and 3 symmetry operations map the cell on itself. Symmetry leaves 1675 distinct ones, and all were relaxed. In 823 the atoms left the framework as they relaxed.

At 300 K, kT = 0.02585 eV. For F1, the 10 largest terms g exp(−ΔE/kT), with ΔE in eV for the cell of 48 atoms above its lowest ordering, and g the number of arrangements that an ordering stands for:
1 × exp(−0.0000/0.02585) = 1
3 × exp(−0.2827/0.02585) = 5.351e-05
3 × exp(−0.5563/0.02585) = 1.356e-09
3 × exp(−0.5919/0.02585) = 3.412e-10
3 × exp(−0.6552/0.02585) = 2.947e-11
3 × exp(−0.6887/0.02585) = 8.08e-12
3 × exp(−0.7133/0.02585) = 3.123e-12
1 × exp(−0.7527/0.02585) = 2.263e-13
3 × exp(−0.7907/0.02585) = 1.563e-13
3 × exp(−0.8581/0.02585) = 1.153e-14
The other 1665 orderings add 2.909e-14.
Z = 1, so F = −kT ln Z = 0.0000 eV for the cell, or 0.00 meV/atom. The mean ΔE is 0.0000 eV, so S = ln Z + ⟨ΔE⟩/kT = 0.000 + 0.001 = 0.001 k for the cell, against ln 5005 = 8.518 k for a random arrangement.

At 900 K, kT = 0.07756 eV. For F1, the 10 largest terms g exp(−ΔE/kT), with ΔE in eV for the cell of 48 atoms above its lowest ordering, and g the number of arrangements that an ordering stands for:
1 × exp(−0.0000/0.07756) = 1
3 × exp(−0.2827/0.07756) = 0.07838
3 × exp(−0.5563/0.07756) = 0.002302
3 × exp(−0.5919/0.07756) = 0.001454
3 × exp(−0.6552/0.07756) = 0.0006425
3 × exp(−0.6887/0.07756) = 0.0004174
3 × exp(−0.7133/0.07756) = 0.000304
3 × exp(−0.7907/0.07756) = 0.000112
1 × exp(−0.7527/0.07756) = 6.093e-05
3 × exp(−0.8581/0.07756) = 4.699e-05
The other 1665 orderings add 0.0003744.
Z = 1.084, so F = −kT ln Z = -0.0063 eV for the cell, or -0.13 meV/atom. The mean ΔE is 0.0238 eV, so S = ln Z + ⟨ΔE⟩/kT = 0.081 + 0.306 = 0.387 k for the cell, against ln 5005 = 8.518 k for a random arrangement.

For F1 against temperature: the mean energy and the free energy of the arrangements (meV/atom above the lowest state, without vibrations), their entropy and heat capacity (k per atom), the lowest ordering's share, and the Warren–Cowley parameters of nearest shared sites (Zn-Ag), which are negative where unlike neighbours are commoner than by chance. Where the atoms' sizes differ much, that shell can miss the longer bonds, and since the parameters are normalised by the overall composition they can then pass their usual bounds. An ordering's symmetry copies count as arrangements here. A random arrangement's entropy is 0.177 k per atom.
100 K: E +3.9, F +3.9, S 0.000, C 0.000, lowest 100%, α -0.04
200 K: E +3.9, F +3.9, S 0.000, C 0.000, lowest 100%, α -0.04
300 K: E +3.9, F +3.9, S 0.000, C 0.000, lowest 100%, α -0.04
450 K: E +4.0, F +3.9, S 0.000, C 0.002, lowest 100%, α -0.04
600 K: E +4.0, F +3.9, S 0.002, C 0.008, lowest 99%, α -0.04; 1.3% has left the framework
750 K: E +4.2, F +3.9, S 0.004, C 0.016, lowest 96%, α -0.03; 3.7% has left the framework
900 K: E +4.4, F +3.8, S 0.008, C 0.025, lowest 92%, α -0.03; 7.5% has left the framework
1050 K: E +4.8, F +3.7, S 0.013, C 0.037, lowest 87%, α -0.02; 12% has left the framework
1200 K: E +5.4, F +3.5, S 0.019, C 0.051, lowest 81%, α -0.01; 18% has left the framework
1500 K: E +7.2, F +2.8, S 0.034, C 0.087, lowest 66%, α 0.01; 29% has left the framework
1800 K: E +9.9, F +1.7, S 0.053, C 0.120, lowest 50%, α 0.01; 38% has left the framework

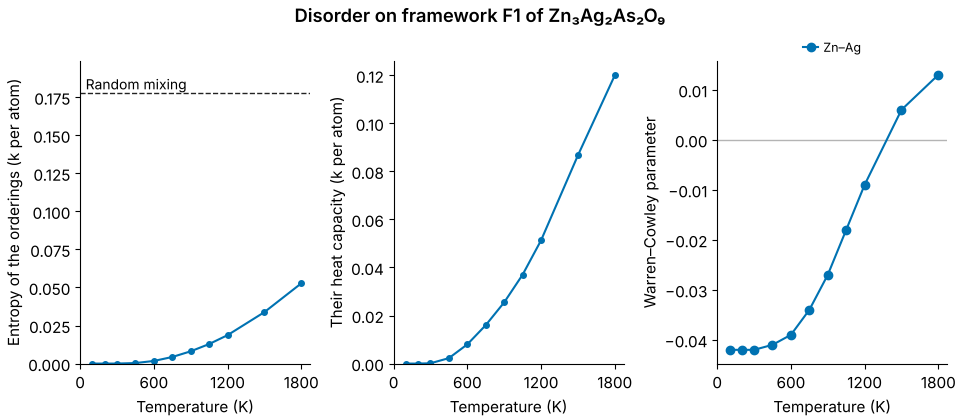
The orderings of framework F1 in equilibrium, without vibrations. Their entropy is 0.000 k per atom at 300 K and 0.008 at 900 K, against 0.177 for random mixing. A negative Warren–Cowley parameter means that unlike neighbours are commoner than by chance; up to 38% of the weight is on orderings that left the framework.

The lowest ordering of F1:
P1; a 5.679, b 5.733, c 6.490, α 98.1, β 107.9, γ 95.0
Zn 0.056 0.958 0.896
Zn 0.316 0.588 0.685
Zn 0.797 0.344 0.600
Ag 0.684 0.782 0.324
Ag 0.162 0.528 0.127
As 0.232 0.047 0.457
As 0.638 0.260 0.047
O 0.409 0.314 0.484
O 0.013 0.635 0.748
O 0.809 0.198 0.880
O 0.441 0.026 0.046
O 0.487 0.490 0.967
O 0.837 0.378 0.300
O 0.421 0.843 0.542
O 0.038 0.928 0.204
O 0.055 0.102 0.619
Zn has 4 or 5 O at 1.92–2.11 Å; Ag has 6 O at 2.37–2.82 Å (uncounted ones from 2.90); As has 4 O at 1.67–1.71 Å.
Volume 12.32 Å³/atom. Energy +3.9 meV/atom.

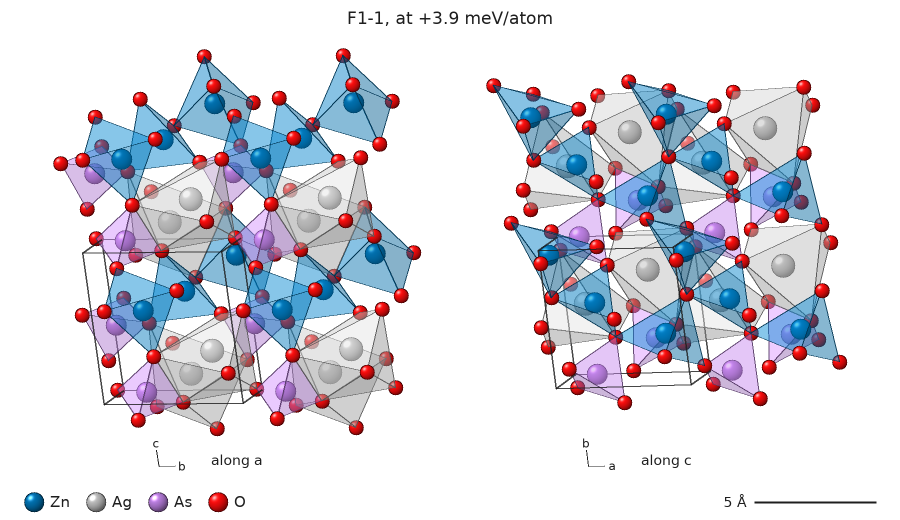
F1-1, at +3.9 meV/atom, seen along a (left) and along c (right), with its conventional cell outlined. Polyhedra are drawn round Zn, Ag and As.

The special quasirandom structure of F1, relaxed:
P1; a 8.131, b 8.545, c 10.085, α 81.5, β 69.0, γ 85.7
Zn 0.668 0.388 0.770
Zn 0.814 0.346 0.286
Zn 0.672 0.774 0.236
Zn 0.050 0.428 0.500
Zn 0.270 0.812 0.426
Zn 0.468 0.732 0.941
Zn 0.557 0.902 0.565
Zn 0.886 0.725 0.685
Zn 0.322 0.092 0.841
Ag 0.984 0.383 0.855
Ag 0.249 0.441 0.981
Ag 0.971 0.027 0.096
Ag 0.043 0.120 0.705
Ag 0.250 0.161 0.152
Ag 0.504 0.117 0.301
As 0.186 0.773 0.787
As 0.074 0.645 0.247
As 0.572 0.465 0.116
As 0.441 0.318 0.580
As 0.927 0.054 0.448
As 0.659 0.991 0.937
O 0.067 0.628 0.892
O 0.876 0.507 0.670
O 0.461 0.392 0.719
O 0.233 0.670 0.088
O 0.235 0.345 0.581
O 0.006 0.454 0.300
O 0.771 0.387 0.106
O 0.544 0.648 0.165
O 0.136 0.796 0.635
O 0.410 0.343 0.216
O 0.153 0.220 0.961
O 0.692 0.971 0.092
O 0.586 0.394 0.425
O 0.439 0.972 0.971
O 0.461 0.116 0.630
O 0.137 0.996 0.364
O 0.926 0.206 0.536
O 0.563 0.505 0.946
O 0.806 0.899 0.556
O 0.504 0.864 0.402
O 0.144 0.652 0.386
O 0.727 0.165 0.843
O 0.904 0.768 0.251
O 0.728 0.825 0.855
O 0.411 0.763 0.749
O 0.130 0.947 0.853
O 0.827 0.116 0.329
Zn has 4 or 5 O at 1.88–2.15 Å; Ag has 3 to 5 O at 2.16–2.61 Å (uncounted ones from 2.66); As has 4 O at 1.64–1.74 Å; Ag–Ag contacts of 2.74 Å.
Volume 13.48 Å³/atom. Energy +43.1 meV/atom.

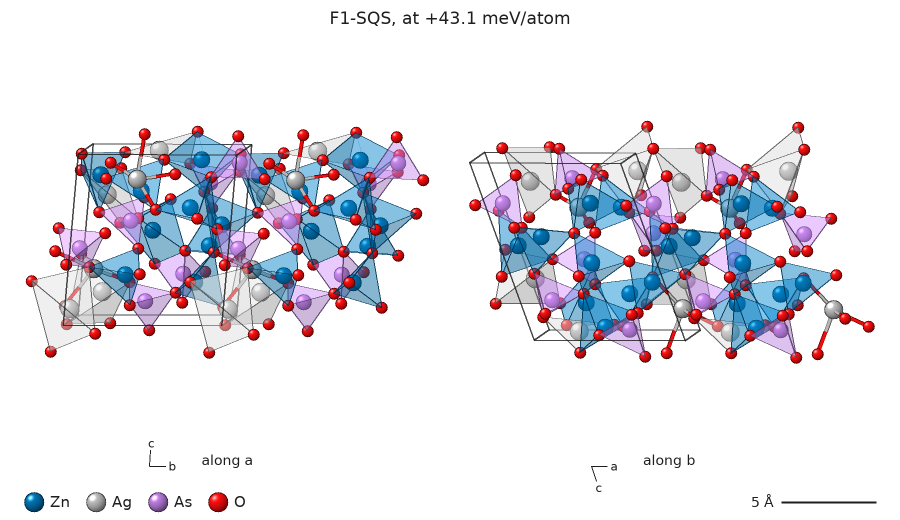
F1-SQS, at +43.1 meV/atom, seen along a (left) and along b (right), with its conventional cell outlined. Polyhedra are drawn round Zn, Ag and As where four to nine neighbours enclose it.

## Framework F2

Framework F2 was taken from state S5. In its cell of 64 atoms, Zn and Ag share sites, which gives 125970 arrangements. With the shared sites taken as alike it has space group P21, and 2 symmetry operations map the cell on itself. 878 distinct ones were relaxed. A lattice cluster expansion proposed most of them, by importance sampling, but every energy is the potential's own. In 182 the atoms left the framework as they relaxed.

At 300 K, kT = 0.02585 eV. For F2, the 10 largest terms g exp(−ΔE/kT), with ΔE in eV for the cell of 64 atoms above its lowest ordering, and g the number of arrangements that an ordering stands for:
1 × exp(−0.0000/0.02585) = 1
2 × exp(−0.2803/0.02585) = 3.917e-05
2 × exp(−0.4849/0.02585) = 1.428e-08
2 × exp(−0.5911/0.02585) = 2.349e-10
2 × exp(−0.6036/0.02585) = 1.45e-10
2 × exp(−0.6107/0.02585) = 1.101e-10
2 × exp(−0.6267/0.02585) = 5.931e-11
2 × exp(−0.7229/0.02585) = 1.436e-12
2 × exp(−0.7579/0.02585) = 3.707e-13
8.414 × exp(−0.8093/0.02585) = 2.137e-13
The other 868 orderings add 1.701e-13.
Z = 1, so F = −kT ln Z = 0.0000 eV for the cell, or 0.00 meV/atom. The mean ΔE is 0.0000 eV, so S = ln Z + ⟨ΔE⟩/kT = 0.000 + 0.000 = 0.000 k for the cell, against ln 125970 = 11.744 k for a random arrangement.

At 900 K, kT = 0.07756 eV. For F2, the 10 largest terms g exp(−ΔE/kT), with ΔE in eV for the cell of 64 atoms above its lowest ordering, and g the number of arrangements that an ordering stands for:
1 × exp(−0.0000/0.07756) = 1
2 × exp(−0.2803/0.07756) = 0.05391
2 × exp(−0.4849/0.07756) = 0.003851
2 × exp(−0.5911/0.07756) = 0.0009795
2 × exp(−0.6036/0.07756) = 0.0008339
2 × exp(−0.6107/0.07756) = 0.0007609
2 × exp(−0.6267/0.07756) = 0.0006191
8.414 × exp(−0.8093/0.07756) = 0.0002473
2 × exp(−0.7229/0.07756) = 0.0001791
2 × exp(−0.7579/0.07756) = 0.000114
The other 868 orderings add 0.0005264.
Z = 1.062, so F = −kT ln Z = -0.0047 eV for the cell, or -0.07 meV/atom. The mean ΔE is 0.0187 eV, so S = ln Z + ⟨ΔE⟩/kT = 0.060 + 0.241 = 0.301 k for the cell, against ln 125970 = 11.744 k for a random arrangement.

For F2 against temperature: the mean energy and the free energy of the arrangements (meV/atom above the lowest state, without vibrations), their entropy and heat capacity (k per atom), the lowest ordering's share, and the Warren–Cowley parameters of nearest shared sites (Zn-Ag), which are negative where unlike neighbours are commoner than by chance. Where the atoms' sizes differ much, that shell can miss the longer bonds, and since the parameters are normalised by the overall composition they can then pass their usual bounds. An ordering's symmetry copies count as arrangements here. A random arrangement's entropy is 0.183 k per atom.
100 K: E +4.9, F +4.9, S 0.000, C 0.000, lowest 100%, α 0.28
200 K: E +4.9, F +4.9, S 0.000, C 0.000, lowest 100%, α 0.28
300 K: E +4.9, F +4.9, S 0.000, C 0.000, lowest 100%, α 0.28
450 K: E +5.0, F +4.9, S 0.000, C 0.001, lowest 100%, α 0.28
600 K: E +5.0, F +4.9, S 0.001, C 0.004, lowest 99%, α 0.28
750 K: E +5.1, F +4.9, S 0.002, C 0.009, lowest 97%, α 0.28; 2.5% has left the framework
900 K: E +5.2, F +4.9, S 0.005, C 0.017, lowest 94%, α 0.27; 5.1% has left the framework
1050 K: E +5.5, F +4.8, S 0.008, C 0.027, lowest 90%, α 0.26; 8.2% has left the framework
1200 K: E +6.0, F +4.7, S 0.013, C 0.045, lowest 84%, α 0.24; 11% has left the framework
1500 K: E +7.8, F +4.1, S 0.029, C 0.105, lowest 67%, α 0.20; 16% has left the framework; 5.2% rests on samples worth 5 independent ones
1800 K: E +11.4, F +3.1, S 0.054, C 0.168, lowest 47%, α 0.12; 17% has left the framework; 17% rests on samples worth 7 independent ones

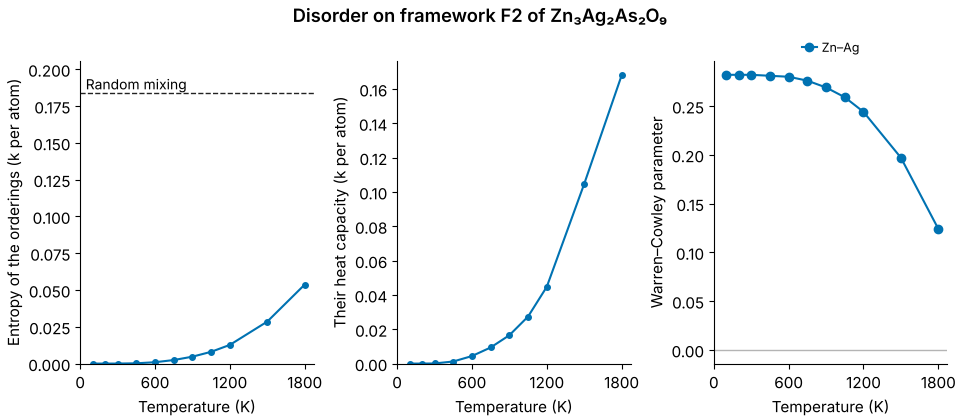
The orderings of framework F2 in equilibrium, without vibrations. Their entropy is 0.000 k per atom at 300 K and 0.005 at 900 K, against 0.183 for random mixing. A negative Warren–Cowley parameter means that unlike neighbours are commoner than by chance.

The lowest ordering of F2:
P21; a 9.973, b 8.204, c 10.043, α 90.0, β 90.3, γ 90.0
Zn 2a 0.286 0.244 0.084
Zn 2a 0.283 0.285 0.436
Zn 2a 0.778 0.234 0.079
Zn 2a 0.777 0.243 0.437
Zn 2a 0.048 0.284 0.259
Zn 2a 0.541 0.241 0.255
Ag 2a 0.172 0.424 0.755
Ag 2a 0.336 0.588 0.247
Ag 2a 0.336 0.143 0.744
Ag 2a 0.151 0.857 0.238
As 2a 0.464 0.943 0.458
As 2a 0.472 0.912 0.040
As 2a 0.024 0.064 0.947
As 2a 0.032 0.072 0.524
O 2a 0.660 0.315 0.588
O 2a 0.658 0.287 0.926
O 2a 0.155 0.202 0.567
O 2a 0.040 0.205 0.829
O 2a 0.624 0.834 0.078
O 2a 0.618 0.886 0.412
O 2a 0.134 0.543 0.999
O 2a 0.125 0.614 0.429
O 2a 0.433 0.130 0.396
O 2a 0.447 0.090 0.118
O 2a 0.065 0.876 0.885
O 2a 0.066 0.890 0.593
O 2a 0.034 0.066 0.354
O 2a 0.131 0.097 0.076
O 2a 0.539 0.452 0.375
O 2a 0.532 0.437 0.126
O 2a 0.763 0.836 0.744
O 2a 0.727 0.183 0.260
Zn has 4 or 5 O at 1.91–2.11 Å; Ag has 5 to 7 O at 2.29–2.78 Å (uncounted ones from 2.80); As has 4 O at 1.66–1.71 Å.
Volume 12.84 Å³/atom. Energy +4.9 meV/atom.

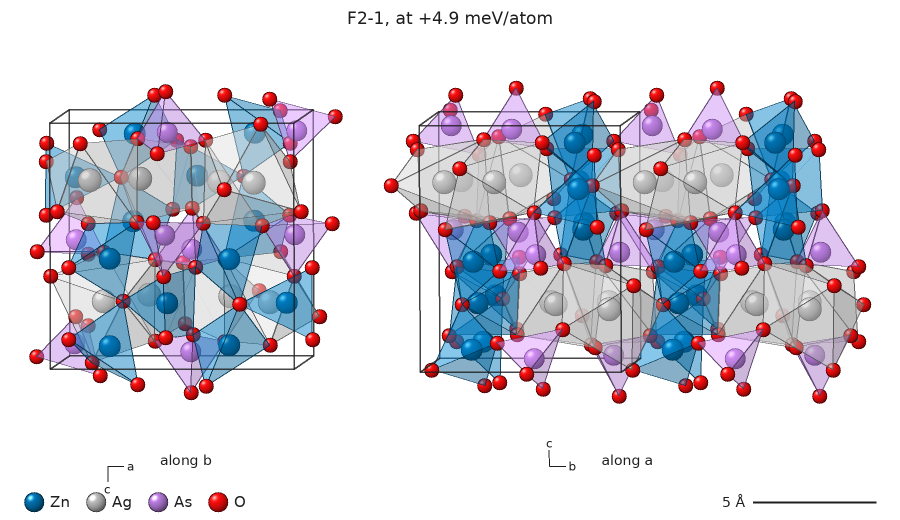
F2-1, at +4.9 meV/atom, seen along b (left) and along a (right), with its conventional cell outlined. Polyhedra are drawn round Zn, Ag and As.

The special quasirandom structure of F2, relaxed:
P1; a 8.258, b 10.133, c 10.162, α 91.0, β 91.1, γ 90.2
Zn 0.925 0.280 0.880
Zn 0.040 0.856 0.701
Zn 0.568 0.215 0.629
Zn 0.348 0.684 0.884
Zn 0.701 0.873 0.709
Zn 0.810 0.560 0.713
Zn 0.234 0.090 0.301
Zn 0.266 0.432 0.311
Zn 0.697 0.556 0.207
Zn 0.218 0.435 0.789
Zn 0.816 0.743 0.952
Zn 0.669 0.727 0.441
Ag 0.601 0.229 0.285
Ag 0.484 0.864 0.158
Ag 0.930 0.222 0.201
Ag 0.139 0.740 0.340
Ag 0.835 0.894 0.219
Ag 0.288 0.123 0.801
Ag 0.325 0.253 0.055
Ag 0.144 0.266 0.551
As 0.435 0.532 0.579
As 0.373 0.935 0.530
As 0.648 0.067 0.943
As 0.591 0.459 0.940
As 0.066 0.528 0.059
As 0.133 0.931 0.001
As 0.850 0.067 0.479
As 0.899 0.486 0.437
O 0.720 0.442 0.365
O 0.717 0.029 0.357
O 0.321 0.590 0.705
O 0.250 0.854 0.629
O 0.749 0.420 0.841
O 0.821 0.147 0.983
O 0.200 0.569 0.178
O 0.307 0.846 0.978
O 0.311 0.918 0.371
O 0.352 0.570 0.434
O 0.933 0.454 0.596
O 0.783 0.197 0.566
O 0.071 0.982 0.852
O 0.140 0.581 0.914
O 0.620 0.412 0.096
O 0.527 0.074 0.071
O 0.620 0.604 0.593
O 0.556 0.863 0.555
O 0.566 0.123 0.802
O 0.421 0.385 0.889
O 0.878 0.593 0.074
O 0.992 0.830 0.063
O 0.027 0.102 0.409
O 0.037 0.399 0.355
O 0.573 0.627 0.929
O 0.683 0.906 0.899
O 0.163 0.054 0.111
O 0.042 0.363 0.044
O 0.906 0.654 0.423
O 0.874 0.938 0.584
O 0.387 0.097 0.561
O 0.436 0.368 0.598
O 0.332 0.256 0.284
O 0.635 0.726 0.259
O 0.103 0.279 0.770
O 0.867 0.737 0.763
Zn has 4 or 5 O at 1.85–2.33 Å; Ag has 3 to 6 O at 2.14–2.73 Å (uncounted ones from 2.66); As has 4 O at 1.66–1.72 Å.
Volume 13.28 Å³/atom. Energy +55.1 meV/atom.

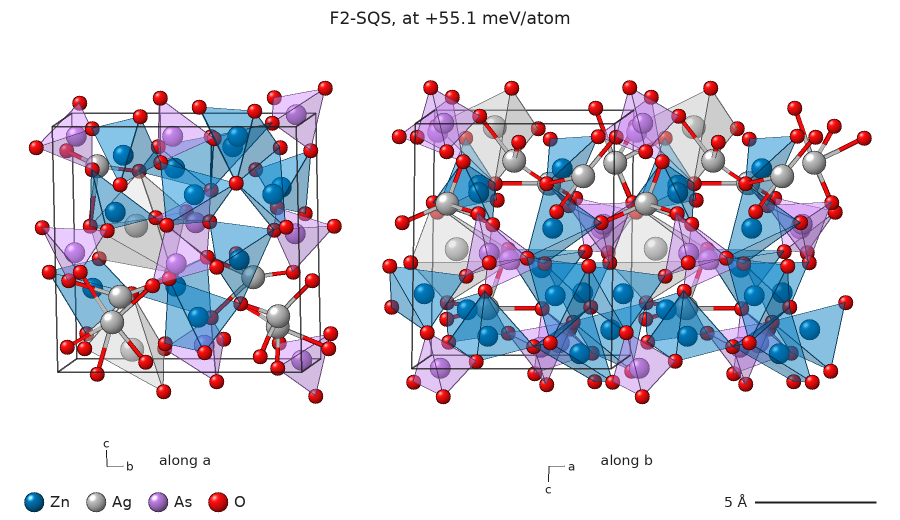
F2-SQS, at +55.1 meV/atom, seen along a (left) and along b (right), with its conventional cell outlined. Polyhedra are drawn round Zn, Ag and As where four to nine neighbours enclose it.

## Framework F3

Framework F3 was taken from state S11. In its cell of 48 atoms, Zn and Ag share sites, which gives 5005 arrangements. With the shared sites taken as alike it has space group P1, and 3 symmetry operations map the cell on itself. Symmetry leaves 1675 distinct ones, and all were relaxed. In 369 the atoms left the framework as they relaxed.

At 300 K, kT = 0.02585 eV. For F3, the 10 largest terms g exp(−ΔE/kT), with ΔE in eV for the cell of 48 atoms above its lowest ordering, and g the number of arrangements that an ordering stands for:
1 × exp(−0.0000/0.02585) = 1
3 × exp(−0.2937/0.02585) = 3.491e-05
3 × exp(−0.4625/0.02585) = 5.103e-08
3 × exp(−0.6636/0.02585) = 2.134e-11
3 × exp(−0.7105/0.02585) = 3.478e-12
3 × exp(−0.7201/0.02585) = 2.399e-12
3 × exp(−0.7311/0.02585) = 1.568e-12
3 × exp(−0.7406/0.02585) = 1.084e-12
3 × exp(−0.7612/0.02585) = 4.895e-13
3 × exp(−0.8174/0.02585) = 5.566e-14
The other 1665 orderings add 1.763e-13.
Z = 1, so F = −kT ln Z = 0.0000 eV for the cell, or 0.00 meV/atom. The mean ΔE is 0.0000 eV, so S = ln Z + ⟨ΔE⟩/kT = 0.000 + 0.000 = 0.000 k for the cell, against ln 5005 = 8.518 k for a random arrangement.

At 900 K, kT = 0.07756 eV. For F3, the 10 largest terms g exp(−ΔE/kT), with ΔE in eV for the cell of 48 atoms above its lowest ordering, and g the number of arrangements that an ordering stands for:
1 × exp(−0.0000/0.07756) = 1
3 × exp(−0.2937/0.07756) = 0.06798
3 × exp(−0.4625/0.07756) = 0.007715
3 × exp(−0.6636/0.07756) = 0.0005769
3 × exp(−0.7105/0.07756) = 0.0003152
3 × exp(−0.7201/0.07756) = 0.0002785
3 × exp(−0.7311/0.07756) = 0.0002417
3 × exp(−0.7406/0.07756) = 0.0002137
3 × exp(−0.7612/0.07756) = 0.0001639
3 × exp(−0.8174/0.07756) = 7.942e-05
The other 1665 orderings add 0.000739.
Z = 1.078, so F = −kT ln Z = -0.0058 eV for the cell, or -0.12 meV/atom. The mean ΔE is 0.0237 eV, so S = ln Z + ⟨ΔE⟩/kT = 0.075 + 0.305 = 0.381 k for the cell, against ln 5005 = 8.518 k for a random arrangement.

For F3 against temperature: the mean energy and the free energy of the arrangements (meV/atom above the lowest state, without vibrations), their entropy and heat capacity (k per atom), the lowest ordering's share, and the Warren–Cowley parameters of nearest shared sites (Zn-Ag), which are negative where unlike neighbours are commoner than by chance. Where the atoms' sizes differ much, that shell can miss the longer bonds, and since the parameters are normalised by the overall composition they can then pass their usual bounds. An ordering's symmetry copies count as arrangements here. A random arrangement's entropy is 0.177 k per atom.
100 K: E +7.9, F +7.9, S 0.000, C 0.000, lowest 100%, α -0.28
200 K: E +7.9, F +7.9, S 0.000, C 0.000, lowest 100%, α -0.28
300 K: E +7.9, F +7.9, S 0.000, C 0.000, lowest 100%, α -0.28
450 K: E +7.9, F +7.9, S 0.000, C 0.002, lowest 100%, α -0.28
600 K: E +8.0, F +7.9, S 0.002, C 0.007, lowest 99%, α -0.28
750 K: E +8.1, F +7.8, S 0.004, C 0.016, lowest 97%, α -0.28
900 K: E +8.4, F +7.8, S 0.008, C 0.027, lowest 93%, α -0.28
1050 K: E +8.8, F +7.6, S 0.013, C 0.042, lowest 87%, α -0.28
1200 K: E +9.5, F +7.4, S 0.020, C 0.060, lowest 80%, α -0.27
1500 K: E +11.6, F +6.7, S 0.038, C 0.106, lowest 64%, α -0.26; 2.0% has left the framework
1800 K: E +14.8, F +5.4, S 0.061, C 0.139, lowest 46%, α -0.23; 5.0% has left the framework

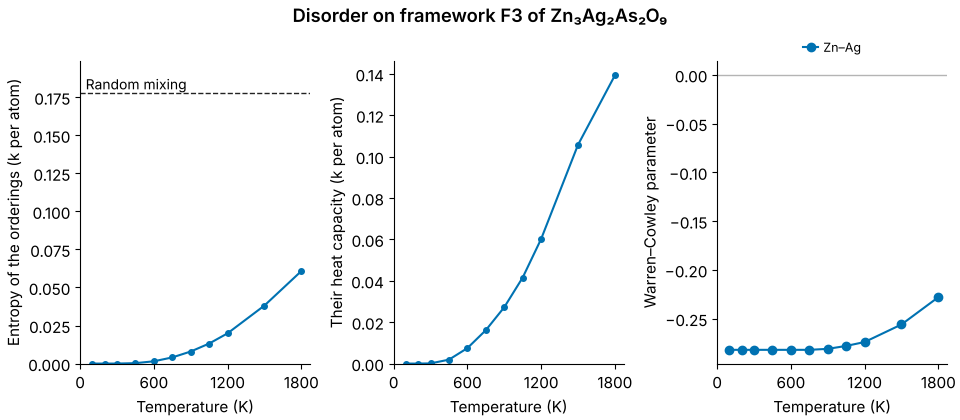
The orderings of framework F3 in equilibrium, without vibrations. Their entropy is 0.000 k per atom at 300 K and 0.008 at 900 K, against 0.177 for random mixing. A negative Warren–Cowley parameter means that unlike neighbours are commoner than by chance.

The lowest ordering of F3:
P1; a 5.644, b 6.446, c 6.480, α 74.4, β 66.5, γ 83.7
Zn 0.218 0.240 0.170
Zn 0.740 0.975 0.181
Zn 0.207 0.244 0.698
Ag 0.474 0.688 0.729
Ag 0.807 0.533 0.987
As 0.717 0.118 0.701
As 0.194 0.700 0.339
O 0.885 0.754 0.373
O 0.529 0.077 0.566
O 0.218 0.562 0.590
O 0.359 0.932 0.260
O 0.794 0.897 0.871
O 0.543 0.291 0.859
O 0.002 0.231 0.509
O 0.987 0.208 0.026
O 0.329 0.551 0.142
Zn has 4 or 5 O at 1.94–2.10 Å; Ag has 4 or 5 O at 2.22–2.66 Å (uncounted ones from 2.74); As has 4 O at 1.68–1.70 Å.
Volume 13.01 Å³/atom. Energy +7.9 meV/atom.

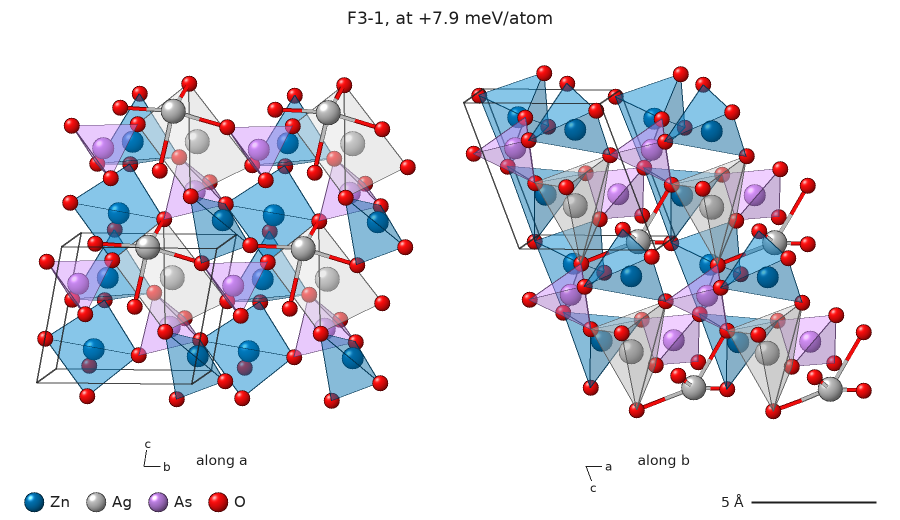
F3-1, at +7.9 meV/atom, seen along a (left) and along b (right), with its conventional cell outlined. Polyhedra are drawn round Zn, Ag and As where four to nine neighbours enclose it.

The special quasirandom structure of F3, relaxed:
P1; a 7.506, b 8.778, c 10.428, α 89.9, β 72.3, γ 85.7
Zn 0.326 0.783 0.190
Zn 0.082 0.945 0.724
Zn 0.234 0.463 0.324
Zn 0.628 0.904 0.928
Zn 0.073 0.435 0.885
Zn 0.955 0.772 0.018
Zn 0.273 0.596 0.614
Zn 0.409 0.277 0.046
Zn 0.554 0.843 0.577
Ag 0.305 0.113 0.378
Ag 0.703 0.541 0.421
Ag 0.875 0.133 0.017
Ag 0.617 0.223 0.462
Ag 0.663 0.464 0.717
Ag 0.994 0.180 0.252
As 0.655 0.922 0.256
As 0.022 0.800 0.458
As 0.340 0.645 0.913
As 0.687 0.480 0.123
As 0.056 0.313 0.593
As 0.372 0.134 0.794
O 0.471 0.577 0.195
O 0.496 0.894 0.405
O 0.148 0.904 0.331
O 0.036 0.625 0.389
O 0.554 0.709 0.870
O 0.540 0.910 0.136
O 0.132 0.134 0.616
O 0.521 0.633 0.604
O 0.126 0.783 0.583
O 0.159 0.213 0.885
O 0.211 0.757 0.047
O 0.857 0.570 0.007
O 0.659 0.335 0.027
O 0.251 0.411 0.511
O 0.191 0.651 0.818
O 0.837 0.793 0.214
O 0.258 0.279 0.226
O 0.780 0.412 0.239
O 0.814 0.892 0.530
O 0.964 0.417 0.737
O 0.492 0.252 0.682
O 0.355 0.959 0.731
O 0.719 0.102 0.254
O 0.913 0.317 0.499
O 0.323 0.459 0.952
O 0.894 0.914 0.892
O 0.481 0.098 0.915
Zn has 4 or 5 O at 1.88–2.22 Å; Ag has 2 to 5 O at 2.10–2.72 Å (uncounted ones from 2.58); As has 4 O at 1.65–1.74 Å.
Volume 13.59 Å³/atom. Energy +57.6 meV/atom.

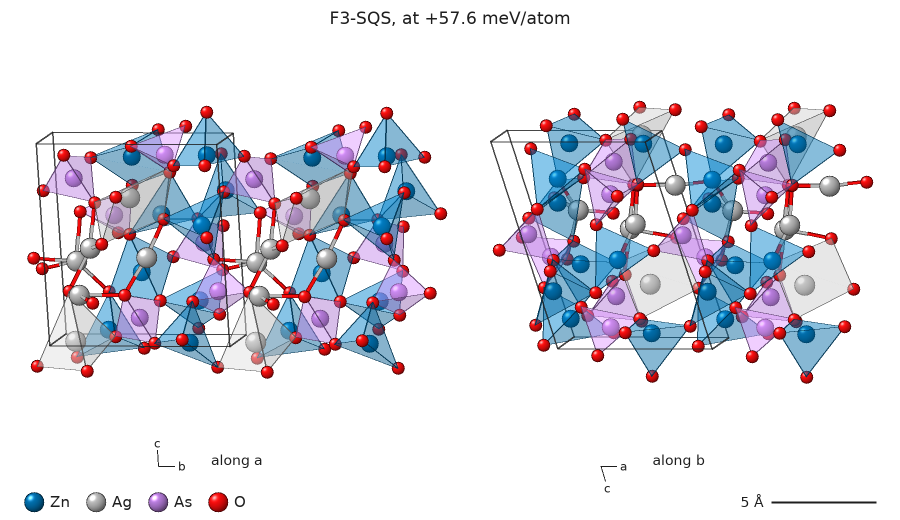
F3-SQS, at +57.6 meV/atom, seen along a (left) and along b (right), with its conventional cell outlined. Polyhedra are drawn round Zn, Ag and As where four to nine neighbours enclose it.

## Competing phases

142 phases of these elements were relaxed in the same potential. They are known or predicted structures, some with an element swapped. The lowest mixture of them with the composition Zn3Ag2As2O9, by shares of the atoms, with formation energies in eV per atom:
0.3333 of Ag3AsO4 (P-43n), -0.7724
0.5208 of Zn4As2O9 (P21/c), -1.6824
0.1458 of Zn7As2O12 (Imma), -1.7100
The mixture's formation energy is -1.3831 and that of the lowest state of Zn3Ag2As2O9 is -1.3517 eV per atom, so the crystal lies 31.4 meV/atom above the mixture at 0 K, without zero-point energy. At 0 K in this potential, Zn3Ag2As2O9 is unstable against decomposition into Ag3AsO4, Zn4As2O9 and Zn7As2O12. A competing phase that the list lacks would raise that height.

Other phases, with the space group that each started in, its formation energy in eV per atom and its height in meV per atom above that mixture's plane, which isn't unique, as the mixture has fewer phases than elements:
O2 (C2/m) -0.001, 0
Zn4As2O9 (P21/c) -1.682, 0
O2 (P41212) 0.000, +1
Zn3As2O8 (P21/c) -1.664, +4
ZnO (P63mc) -1.772, +7
Ag3AsO4 (C2/c) -0.766, +7
Zn3As2O8 (C2/c) -1.657, +10
Zn3As2O8 (P21/c) -1.656, +11
ZnO (F-43m) -1.757, +22
Zn2As2O7 (C2/c) -1.612, +35
ZnO (P42/mnm) -1.739, +40
Zn2As2O7 (C2/m) -1.605, +42
Zn2As2O7 (Pbcm) -1.601, +47
ZnO (P63/mmc) -1.716, +63
ZnAg2O2 (P43212) -0.719, +83
AgAsO3 (R-3) -1.055, +91
Ag2O (Pn-3m) -0.055, +95
Ag2O (Cmce) -0.055, +95
Ag2AsO4 (Fddd) -0.749, +102
AgAsO3 (Pca21) -1.038, +108
AgO (P21/c) 0.000, +113
Ag3O (P-31m) -0.056, +114
Ag2O (Ibam) -0.036, +114
AgO (I41/a) 0.003, +116
AgAsO3 (C2/c) -1.007, +139
Ag4O3 (I41/amd) 0.021, +150
AgAsO3 (Fd-3m) -0.995, +151
AgAs2O6 (P-31m) -1.097, +151
AgO (C2/c) 0.040, +153
AgO (Cccm) 0.040, +153
Zn2AsO5 (Pnnm) -1.416, +162
Ag3As2O8 (P21/c) -0.731, +168
Ag4O3 (P4/mmm) 0.040, +169
Ag3As2O8 (P-1) -0.727, +171
Zn3AgAs3O12 (C2/c) -1.263, +180
Ag2As2O7 (C2/c) -0.848, +194
Ag3O4 (P21/c) 0.097, +194
Ag2O (P-3m1) 0.062, +212
Ag2O3 (Fdd2) 0.132, +223
Ag (Fm-3m) 0.000, +225
Ag (P63/mmc) 0.001, +227
AgAs3O8 (C2/m) -1.166, +228
Ag (P63/mmc) 0.004, +230
AgAsO4 (C2/c) -0.723, +232
Ag2As2O7 (P21/c) -0.781, +261
As2O5 (P212121) -1.311, +261
As2O5 (P43212) -1.311, +261
As2O5 (P41212) -1.311, +261
Zn3As2O6 (Pbam) -1.630, +341
Zn3As2O6 (P21/c) -1.627, +344
AsO2 (Pnma) -1.331, +503
AgAsO2 (C2) -0.921, +511
AsO2 (C2/c) -1.283, +551
ZnAs2O4 (P21/c) -1.507, +573
ZnAg8 (I4/mmm) -0.018, +577
AsO2 (C2/c) -1.249, +586
ZnAs2O4 (P42/mbc) -1.479, +601
ZnAg7 (Fm-3m) -0.020, +622
Zn2Ag13 (P-1) 0.027, +696
As4O7 (P21/c) -1.304, +697
ZnAg6 (R-3m) 0.008, +709
ZnAg5 (R32) -0.023, +757
ZnAg5 (P-62m) -0.023, +757
Zn3Ag13 (Amm2) -0.028, +822
Ag8As (I4/mmm) 0.042, +854
As2O3 (Fd-3m) -1.346, +855
As2O3 (P21/c) -1.340, +861
As2O3 (P21/c) -1.336, +864
ZnAg4 (Immm) -0.026, +866
Zn2Ag7 (P-62m) -0.024, +942
Ag13As2 (P-1) 0.050, +979
ZnAg3 (Cmce) -0.045, +1013
ZnAg3 (Pm-3m) -0.043, +1016
ZnAg3 (P63/mmc) -0.040, +1018
ZnAg3 (I4/mmm) -0.040, +1018
Zn2Ag5 (C2/c) -0.042, +1135
Zn3Ag7 (C2/m) -0.049, +1176
ZnAg2 (P-62m) -0.071, +1265
ZnAg2 (Immm) -0.053, +1282
ZnAg2 (Cmcm) -0.053, +1282
ZnAg2 (C2/c) -0.048, +1288
Zn3Ag5 (P4/mmm) -0.057, +1418
Zn2Ag3 (Fdd2) -0.052, +1506
Zn5Ag7 (C2/m) -0.049, +1564
Zn3Ag4 (I4/mmm) -0.046, +1607
Zn4Ag5 (Immm) -0.052, +1654
Zn5Ag6 (C2/m) -0.004, +1736
ZnAg (Pm-3m) -0.075, +1816
ZnAg (P1) -0.063, +1828
ZnAg (P-6m2) -0.054, +1837
Zn7Ag6 (R-3m) -0.052, +1967
Zn6Ag5 (C2/m) -0.034, +2008
Zn5Ag4 (I4/mmm) -0.055, +2021
Zn4Ag3 (P63/m) -0.062, +2067
Zn7Ag5 (C2/m) -0.051, +2118
Zn3Ag2 (C2/m) -0.047, +2178
Zn8Ag5 (I-43m) -0.064, +2211
Zn5Ag3 (Cmmm) -0.050, +2258
Zn2Ag (Cmcm) -0.062, +2384
Zn2Ag (Fd-3m) -0.040, +2406
Zn2Ag (P63/mmc) -0.030, +2416
Zn7Ag3 (C2/m) -0.036, +2522
Zn5Ag2 (C2/m) -0.037, +2568
Zn8Ag3 (C2/m) -0.034, +2614
Zn3Ag (P63/mmc) -0.053, +2671
Zn3Ag (P-6m2) -0.038, +2686
Zn3Ag (Pm-3n) -0.030, +2694
Zn7Ag2 (Cmcm) -0.053, +2764
Zn4Ag (Immm) -0.018, +2873
Zn13Ag3 (Amm2) -0.008, +2925
Zn5Ag (P-62m) -0.043, +2959
Zn5Ag (Amm2) -0.037, +2965
Zn7Ag (Fm-3m) 0.008, +3148
Zn8Ag (C2/m) 0.005, +3192
Zn15Ag (P-6m2) -0.012, +3336
Zn11Ag (I41/amd) 0.059, +3338
Zn (P63/mmc) 0.000, +3557
Zn (R-3m) 0.007, +3564
Zn (Fm-3m) 0.026, +3583
AgAs2 (P21/c) 0.068, +3810
Zn3As2 (I41cd) -0.220, +4115
Zn3As2 (I41/acd) -0.220, +4115
Zn3As2 (P42/nmc) -0.219, +4116
Zn6As5 (R-3c) -0.167, +4274
ZnAs (Pbca) -0.207, +4322
Ag3As11 (Cm) 0.067, +4437
ZnAs2 (P21/c) -0.198, +4655
ZnAs2 (P43212) -0.190, +4663
ZnAs2 (P41212) -0.190, +4663
AgAs15 (P-1) 0.039, +5210
As (R-3m) 0.000, +5501
As (Cmce) 0.004, +5505
As (Pm-3m) 0.123, +5624

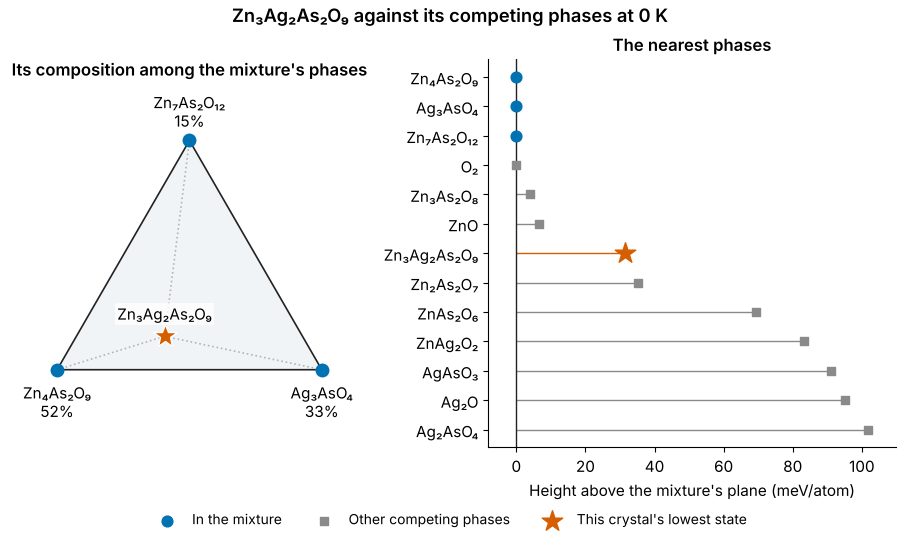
At 0 K the lowest state of Zn3Ag2As2O9 lies 31.4 meV/atom above the lowest mixture of the competing phases that were tried, which by shares of the atoms is 52% Zn4As2O9, 33% Ag3AsO4 and 15% Zn7As2O12. On the right, the lowest form of each nearby phase is set against a plane through the mixture's energies. With fewer phases than elements that plane isn't unique, so the other phases' heights depend on its choice.

## The polymorphs against temperature

A polymorph is one ordered structure, or one framework with all its orderings, and states of nearly the same structure count as one. Its free energy is its static energy, with the free energy of its own orderings if it has any, plus harmonic vibrations, which for a framework are interpolated between those of up to three orderings. The symmetry copies of a framework's lowest ordering don't count as entropy in it, though some may remain where its symmetry wasn't found. Polymorphs don't mix: at each temperature the crystal takes the one of lowest free energy. The harmonic estimate flatters floppy frameworks, above all when hot, and knows nothing of melting. Orderings are worked out for only a few frameworks at most, so any other polymorph has no entropy of mixing, and its free energy is an upper bound.

The polymorphs in order of free energy at 300 K, with the space group (at a tolerance of its own, so it can differ from the other tables') and the volume in Å³/atom of the lowest state, and the energy in meV per atom above the products: static, and then the free energy at 100, 300, 600 and 900 K:
S1, P1, 12.61: +31.4; +30.9, +30.7, +30.5, +30.3 (orderings of one framework, which takes in F1)
F2, P21, 12.84: +36.3; +35.8, +34.8, +33.4, +32.1 (orderings of one framework)
S13, P1, 13.04: +39.4; +39.0, +38.7, +38.5, +38.2
S17, P1, 12.58: +40.4; +39.6, +39.0, +38.0, +37.1
F3, P1, 13.01: +39.3; +39.0, +39.0, +39.1, +39.1 (orderings of one framework)
F2-2, P1, 12.62: +40.7; +40.2, +39.1, +37.8, +36.5 (vibrations borrowed from the most alike state)
S29, Pccn, 13.22: +42.1; +41.8, +40.8, +39.6, +38.6
S25, P212121, 13.28: +41.3; +41.1, +40.9, +40.8, +40.7
S23, P21, 12.90: +41.1; +40.8, +41.3, +42.0, +42.7
S16, P1, 13.27: +40.3; +40.7, +41.6, +43.4, +45.1
S34, P21, 13.11: +43.2; +42.8, +42.1, +41.3, +40.5
S82, P1, 14.45: +46.1; +45.5, +43.3, +40.2, +37.3
S42, P1, 13.83: +43.9; +44.0, +43.3, +42.6, +42.0
S81, Pc, 14.40: +46.1; +45.6, +43.3, +40.4, +37.5
S90, P1, 14.36: +46.7; +46.2, +44.0, +41.1, +38.3
S54, P1, 14.19: +44.9; +44.9, +44.0, +43.1, +42.3
S37, P1, 13.40: +43.5; +43.6, +44.0, +44.9, +45.8

Would Zn3Ag2As2O9 split into other compounds? At each temperature in K, its lowest polymorph, that polymorph's free energy in meV per atom above the products', so that it splits where this is positive, and the reaction:
0 (static): S1, +31.4; 9 Zn3Ag2As2O9 → 6 Ag3AsO4 + 5 Zn4As2O9 + Zn7As2O12
100: S1, +30.9; 9 Zn3Ag2As2O9 → Zn7As2O12 + 6 Ag3AsO4 + 5 Zn4As2O9
200: S1, +30.8; 9 Zn3Ag2As2O9 → Zn7As2O12 + 6 Ag3AsO4 + 5 Zn4As2O9
300: S1, +30.7; 3 Zn3Ag2As2O9 → ZnO + 2 Ag3AsO4 + 2 Zn4As2O9
450: S1, +30.6; 3 Zn3Ag2As2O9 → ZnO + 2 Ag3AsO4 + 2 Zn4As2O9
600: S1, +30.5; 3 Zn3Ag2As2O9 → ZnO + 2 Ag3AsO4 + 2 Zn4As2O9
750: S1, +30.4; 3 Zn3Ag2As2O9 → ZnO + 2 Ag3AsO4 + 2 Zn4As2O9
900: S1, +30.3; 8 Zn3Ag2As2O9 → 4 Ag3AsO4 + 6 Zn4As2O9 + 4 Ag + O2 (gas)

In this potential, at 100 and 200 K Zn3Ag2As2O9 is unstable, and would split into Ag3AsO4, Zn4As2O9 and Zn7As2O12; at 300, 450, 600 and 750 K it is unstable, and would split into Ag3AsO4, Zn4As2O9 and ZnO; at 900 K it is unstable, and would split into Ag, Ag3AsO4, Zn4As2O9 and O2 gas. The products are the lowest mixture of the competing phases at each temperature, as ordered harmonic solids or ideal gases at 1 bar. There are no liquids, so a temperature at which a gas appears is rough. They form no solid solutions, which flatters a hot crystal. Nothing here says how fast it would split. Among the products at 0 K, Zn7As2O12 came from a known structure with an element swapped. Ag3AsO4 had over 1% of imaginary modes in a small supercell, which were counted as real, so the products' free energy is rough.

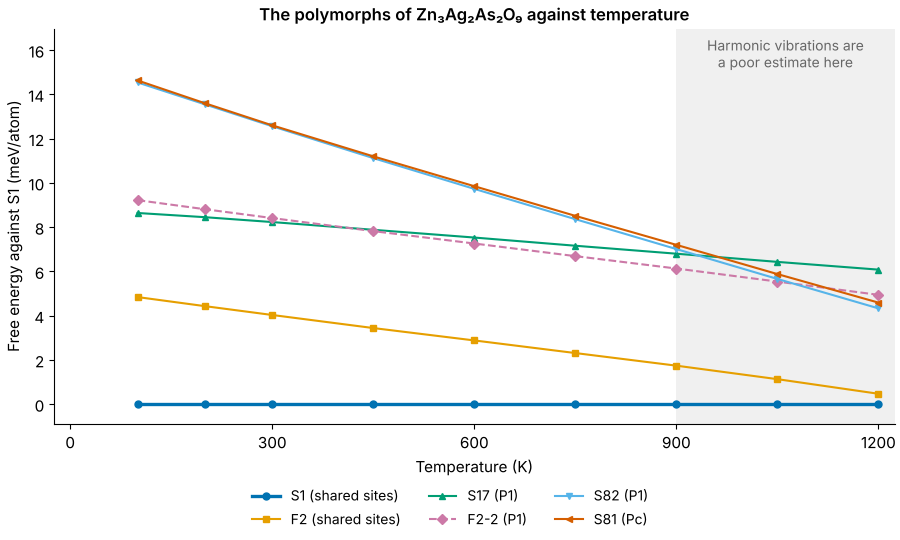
The free energies of the 6 polymorphs that come nearest to the lowest at some temperature up to 900 K, each with harmonic vibrations and any orderings of its own. The lowest is S1 from 100 to 900 K. The next is F2 at 300 K, 4.0 meV/atom higher, and F2 at 900 K, 1.7 meV/atom higher. Dashed lines are rough: F2-2 has a like state's vibrations.

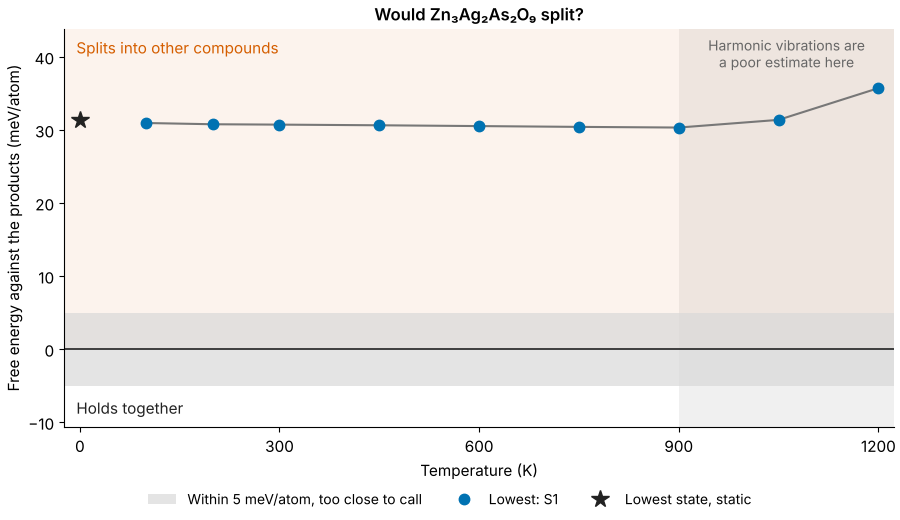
The free energy of the lowest polymorph against the lowest products at each temperature, in the learned potential with harmonic vibrations on both sides. It lies at +30.7 meV/atom at 300 K and +30.3 at 900 K. The products are Ag3AsO4, Zn4As2O9 and ZnO at 300 K, and Ag, Ag3AsO4, Zn4As2O9 and O2 gas at 900 K. By 1200 K they are Ag, Zn3As2O8 and O2 gas. They form no solid solutions, and nothing is allowed to melt.
